# Adsorption of small molecules: Lu2Cr3I12F3, polymorph S1

The nominal charges in Lu2Cr3I12F3 are Lu +3, Cr +3, I -1 and F -1.

## Set-up

The slabs are cut from polymorph S1, as DFT relaxed it. Its indices are those of the surface energies.

The adsorption energy is E = E_both − E_slab − E_molecule, which is negative where the molecule binds. It bears on how the crystal takes to air, and on its use as a sensor or a catalyst.

The face is (010), on its best cut. It is in a slab of 80 atoms whose surface cell is 8.09 by 29.09 Å at 85.0°, with one molecule in it. The sites are searched in PET-MAD, an open machine-learned potential trained on r²SCAN, with the D3 dispersion correction added. D3 alone treats Cr as Cu. In each try the molecule is turned at random, lowered at a random place until it touches, and relaxed together with 10 of the slab's atoms. Those over 4 Å under the top are held. So are the magnetic atoms and their nearest neighbours, out to 1.15 times each one's shortest distance, where PET-OMat had relaxed them, since PET-MAD has no spin. Any binding to them is therefore unsure, in either direction. Water is also started split, as OH and H. A molecule counts as split if its own bonds have changed. After each try the molecule is taken away and the face relaxed again. If that lies over 0.05 eV under the clean face, the molecule has also set off a change of the face, and E_slab is the changed face's energy. A try doesn't count if it gains over 6 eV, if it only swaps an H with the slab, or if the molecule or a piece of it ends over 4.5 Å from the slab.

## The search

PET-MAD returned −355.7151 eV for the clean slab, and the following for the molecules alone.

| Molecule | Energy (eV) | Bonds (Å) |
| --- | --- | --- |
| H₂O | −15.3019 | O–H 0.96, O–H 0.96 |
| CO₂ | −24.7570 | C–O 1.16, C–O 1.16 |
| CO | −16.0395 | O–C 1.13 |
| NH₃ | −20.7768 | N–H 1.01, N–H 1.01, N–H 1.01 |

### H₂O

The contacts are the shortest distance from each of the molecule's elements to the slab, and name the molecule's atom first. The height is its mean above the face's outermost atom.

| Started | Ended | Energy (eV) | E_slab (eV) | Adsorption energy (eV) | Its bonds (Å) | Closest contacts (Å) | Height (Å) | Face's largest move (Å) | Counts |
| --- | --- | --- | --- | --- | --- | --- | --- | --- | --- |
| whole | whole | −372.4093 | −355.7151 | −1.392 | O–H 0.97, O–H 0.97 | O–Lu 2.27, H–I 2.83 | −0.80 | 0.50 | yes |
| whole | whole | −372.2380 | −355.7151 | −1.221 | O–H 0.96, O–H 0.98 | O–Lu 2.25, H–I 2.52 | −0.23 | 2.03 | yes |
| whole | whole | −372.1889 | −355.7151 | −1.172 | O–H 0.97, O–H 0.97 | O–Lu 2.32, H–I 2.88 | 0.28 | 0.39 | yes |
| whole | whole | −372.1889 | −355.7151 | −1.172 | O–H 0.97, O–H 0.97 | O–Lu 2.32, H–Lu 2.89 | 0.27 | 0.41 | yes |
| split | whole | −372.1560 | −355.7151 | −1.139 | O–H 0.97, O–H 0.97 | O–Lu 2.32, H–Lu 2.88 | 0.29 | 0.65 | yes |
| whole | whole | −372.1298 | −355.7151 | −1.113 | O–H 0.96, O–H 0.97 | O–Lu 2.31, H–I 2.70 | 0.33 | 0.92 | yes |
| whole | whole | −371.8963 | −355.7151 | −0.879 | O–H 0.97, O–H 0.97 | O–Cr 2.26, H–Cr 2.79 | −0.03 | 0.33 | yes |
| whole | whole | −371.7921 | −355.7151 | −0.775 | O–H 0.96, O–H 0.97 | O–Cr 2.26, H–I 2.74 | 0.31 | 0.10 | yes |
| whole | whole | −371.6216 | −355.7151 | −0.605 | O–H 0.96, O–H 0.97 | O–Cr 2.36, H–I 2.68 | 0.54 | 0.47 | yes |
| whole | whole | −371.3990 | −355.7151 | −0.382 | O–H 0.96, O–H 0.96 | H–F 2.42, O–F 3.03 | −0.37 | 0.34 | yes |
| whole | whole | −371.2563 | −355.7151 | −0.239 | O–H 0.96, O–H 0.96 | H–I 3.09, O–I 3.97 | 2.70 | 0.52 | yes |
| split | whole | −371.2226 | −355.7151 | −0.206 | O–H 0.96, O–H 0.96 | H–I 2.82, O–I 3.76 | 2.43 | 0.15 | yes |
| whole | whole | −371.2194 | −355.7151 | −0.202 | O–H 0.96, O–H 0.96 | H–I 3.06, O–I 3.93 | 2.36 | 0.14 | yes |
| whole | whole | −371.2065 | −355.7151 | −0.189 | O–H 0.96, O–H 0.96 | H–I 2.95, O–I 3.81 | 2.83 | 0.09 | yes |
| whole | whole | −371.1834 | −355.7151 | −0.166 | O–H 0.96, O–H 0.96 | H–I 3.24, O–I 3.86 | 2.51 | 0.07 | yes |
| whole | whole | −371.1420 | −355.7151 | −0.125 | O–H 0.96, O–H 0.96 | H–I 3.24, O–I 3.87 | 2.98 | 0.18 | yes |
| split | split | −371.2550 | −355.9015 | −0.052 | O–H 0.95 | H–F 0.97, O–Lu 1.93 | −1.12 | 3.44 | yes |
| split | split | −370.9435 | −355.8972 | 0.256 | O–H 0.95 | H–I 1.62, O–Lu 1.97 | −0.12 | 2.62 | yes |
| split | split | −369.8847 | −355.7151 | 1.132 | O–H 0.95 | H–I 1.66, O–Lu 1.97 | −1.29 | 3.03 | yes |
| split | split | −369.8609 | −355.7151 | 1.156 | O–H 0.95 | H–I 1.66, O–Lu 1.98 | −1.14 | 1.21 | yes |
| split | split | −368.9384 | −355.7151 | 2.079 | O–H 0.98 | H–I 1.70, O–Cr 2.05 | −0.11 | 1.71 | yes, though still falling |
| split | split | −368.9310 | −355.7151 | 2.086 | O–H 0.97 | H–Cr 1.56, O–I 2.05 | 0.87 | 0.24 | yes |
| split | split | −368.9151 | −355.7151 | 2.102 | O–H 0.97 | H–Cr 1.56, O–I 2.06 | 0.77 | 0.27 | yes |
| split | split | −368.8766 | −355.7151 | 2.140 | O–H 0.97 | H–Cr 1.56, O–I 2.06 | 1.17 | 0.12 | yes |
| split | split | −368.4694 | −355.9391 | 2.772 | O–H 0.97 | H–Cr 1.68, O–I 2.10 | −0.02 | 1.31 | yes, though still falling |
| split | split | −368.1349 | −355.7151 | 2.882 | O–H 0.97 | H–I 1.70, O–I 2.37 | −0.03 | 0.17 | yes, though still falling |
| split | split | −367.7916 | −355.7151 | 3.225 | O–H 1.03 | O–I 2.00, H–Lu 2.00 | −0.16 | 1.28 | yes |
| split | split | −367.4772 | −355.7151 | 3.540 | O–H 0.97 | H–I 1.67, O–I 2.11 | −0.46 | 0.55 | yes |

### CO₂

| Started | Ended | Energy (eV) | E_slab (eV) | Adsorption energy (eV) | Its bonds (Å) | Closest contacts (Å) | Height (Å) | Face's largest move (Å) | Counts |
| --- | --- | --- | --- | --- | --- | --- | --- | --- | --- |
| whole | whole | −381.2817 | −355.7151 | −0.810 | C–O 1.15, C–O 1.17 | O–Lu 2.39, C–Lu 3.48 | 0.03 | 0.52 | yes |
| whole | whole | −381.1483 | −355.7151 | −0.676 | C–O 1.15, C–O 1.17 | O–Lu 2.44, C–F 3.32 | 1.42 | 0.27 | yes |
| whole | whole | −381.1412 | −355.7151 | −0.669 | C–O 1.15, C–O 1.17 | O–Lu 2.45, C–Lu 3.45 | 1.36 | 0.51 | yes |
| whole | whole | −381.0762 | −355.7151 | −0.604 | C–O 1.15, C–O 1.17 | O–Lu 2.45, C–F 3.12 | 1.55 | 0.58 | yes |
| whole | whole | −381.0579 | −355.7151 | −0.586 | C–O 1.15, C–O 1.17 | O–Lu 2.46, C–F 2.90 | 1.50 | 0.82 | yes |
| whole | whole | −381.2411 | −356.0915 | −0.393 | C–O 1.16, C–O 1.16 | O–Cr 3.33, C–I 3.67 | 0.54 | 3.39 | yes |
| whole | whole | −380.7850 | −355.7151 | −0.313 | C–O 1.16, C–O 1.16 | O–Cr 3.24, C–I 3.68 | 1.47 | 0.33 | yes |
| whole | whole | −380.7820 | −355.7151 | −0.310 | C–O 1.16, C–O 1.16 | O–I 4.81, C–I 5.07 | 4.40 | 0.17 | no: it left the face |
| whole | whole | −380.7802 | −355.7151 | −0.308 | C–O 1.16, C–O 1.16 | C–I 3.64, O–I 3.78 | 2.41 | 0.16 | yes |
| whole | whole | −380.7622 | −355.7151 | −0.290 | C–O 1.16, C–O 1.16 | C–I 3.85, O–I 4.02 | 3.18 | 0.18 | yes |
| whole | whole | −380.7111 | −355.7151 | −0.239 | C–O 1.16, C–O 1.16 | O–I 3.93, C–I 3.97 | 2.94 | 0.12 | yes |
| whole | whole | −380.7051 | −355.7151 | −0.233 | C–O 1.16, C–O 1.16 | C–F 2.81, O–F 3.04 | 2.03 | 0.23 | yes |
| whole | whole | −380.6872 | −355.7151 | −0.215 | C–O 1.16, C–O 1.16 | C–I 4.00, O–I 4.07 | 2.99 | 0.11 | yes |
| whole | whole | −380.6742 | −355.7151 | −0.202 | C–O 1.16, C–O 1.16 | C–I 3.88, O–I 3.92 | 3.35 | 0.16 | yes |

### CO

| Started | Ended | Energy (eV) | E_slab (eV) | Adsorption energy (eV) | Its bonds (Å) | Closest contacts (Å) | Height (Å) | Face's largest move (Å) | Counts |
| --- | --- | --- | --- | --- | --- | --- | --- | --- | --- |
| whole | whole | −373.0978 | −355.7151 | −1.343 | O–C 1.15 | C–Cr 1.86, O–Cr 3.01 | 0.38 | 0.23 | yes |
| whole | whole | −372.3845 | −355.7151 | −0.630 | O–C 1.12 | C–Lu 2.55, O–Lu 3.67 | 0.90 | 0.58 | yes |
| whole | whole | −372.3841 | −355.7151 | −0.630 | O–C 1.12 | C–Lu 2.54, O–Lu 3.66 | 0.89 | 0.58 | yes |
| whole | whole | −372.3819 | −355.7151 | −0.627 | O–C 1.12 | C–Lu 2.55, O–Lu 3.67 | 0.86 | 0.59 | yes |
| whole | whole | −371.9425 | −355.7151 | −0.188 | O–C 1.13 | C–I 3.87, O–I 3.90 | 2.31 | 0.33 | yes |
| whole | whole | −371.8851 | −355.7151 | −0.131 | O–C 1.12 | C–I 4.07, O–I 4.08 | 3.31 | 0.15 | yes |
| whole | whole | −371.8589 | −355.7151 | −0.104 | O–C 1.13 | C–I 3.87, O–Cr 3.96 | 1.94 | 0.40 | yes |
| whole | whole | −371.8585 | −355.7151 | −0.104 | O–C 1.12 | O–I 3.83, C–I 3.89 | 3.17 | 0.05 | yes |
| whole | whole | −371.8390 | −355.7151 | −0.084 | O–C 1.12 | O–F 3.13, C–F 3.29 | 2.02 | 0.37 | yes |
| whole | whole | −371.8302 | −355.7151 | −0.076 | O–C 1.12 | C–F 3.08, O–F 3.14 | 2.23 | 0.19 | yes |
| whole | whole | −371.8290 | −355.7151 | −0.074 | O–C 1.12 | O–F 3.36, C–F 3.46 | 2.85 | 0.15 | yes |
| whole | whole | −371.8137 | −355.7151 | −0.059 | O–C 1.13 | C–I 3.91, O–I 4.27 | 3.03 | 0.09 | yes |
| whole | whole | −371.7961 | −355.7151 | −0.042 | O–C 1.13 | C–I 3.89, O–I 4.23 | 2.91 | 0.10 | yes |
| whole | whole | −371.7875 | −355.7151 | −0.033 | O–C 1.13 | C–I 3.84, O–I 4.05 | 3.30 | 0.13 | yes |

### NH₃

| Started | Ended | Energy (eV) | E_slab (eV) | Adsorption energy (eV) | Its bonds (Å) | Closest contacts (Å) | Height (Å) | Face's largest move (Å) | Counts |
| --- | --- | --- | --- | --- | --- | --- | --- | --- | --- |
| whole | whole | −377.9834 | −355.7151 | −1.492 | N–H 1.01, N–H 1.02, N–H 1.02 | N–Lu 2.39, H–F 2.78 | −0.77 | 0.49 | yes |
| whole | whole | −377.8201 | −355.7151 | −1.328 | N–H 1.01, N–H 1.02, N–H 1.02 | N–Lu 2.42, H–Lu 2.92 | 0.49 | 0.48 | yes |
| whole | whole | −377.7619 | −355.7151 | −1.270 | N–H 1.01, N–H 1.01, N–H 1.02 | N–Lu 2.42, H–Lu 2.89 | 0.48 | 0.70 | yes |
| whole | whole | −377.7470 | −355.7151 | −1.255 | N–H 1.01, N–H 1.01, N–H 1.01 | N–Lu 2.40, H–Lu 2.88 | 0.64 | 1.36 | yes |
| whole | whole | −377.7310 | −355.7151 | −1.239 | N–H 1.01, N–H 1.02, N–H 1.02 | N–Cr 2.21, H–Cr 2.73 | 0.23 | 0.29 | yes |
| whole | whole | −377.9022 | −356.0075 | −1.118 | N–H 1.01, N–H 1.01, N–H 1.02 | H–F 1.99, N–Cr 2.22 | −0.53 | 3.18 | yes |
| whole | whole | −376.9910 | −355.7151 | −0.499 | N–H 1.01, N–H 1.01, N–H 1.02 | N–Cr 2.73, H–I 2.95 | 1.16 | 0.44 | yes, though still falling |
| whole | whole | −376.9298 | −355.7151 | −0.438 | N–H 1.01, N–H 1.01, N–H 1.01 | H–F 3.02, N–I 3.25 | 0.21 | 0.28 | yes, though still falling |
| whole | whole | −376.6895 | −355.7151 | −0.198 | N–H 1.01, N–H 1.01, N–H 1.01 | H–I 3.27, N–I 3.81 | 3.12 | 0.30 | yes |
| whole | whole | −376.6577 | −355.7151 | −0.166 | N–H 1.01, N–H 1.01, N–H 1.01 | H–I 3.55, N–I 3.68 | 3.15 | 0.05 | yes |
| whole | whole | −376.6576 | −355.7151 | −0.166 | N–H 1.01, N–H 1.01, N–H 1.01 | H–I 3.39, N–I 3.85 | 2.80 | 0.16 | yes |
| whole | whole | −376.6336 | −355.7151 | −0.142 | N–H 1.01, N–H 1.01, N–H 1.01 | H–I 3.30, N–I 3.79 | 2.66 | 0.15 | yes |
| whole | whole | −376.6251 | −355.7151 | −0.133 | N–H 1.01, N–H 1.01, N–H 1.01 | H–F 2.39, N–F 3.37 | 2.04 | 0.33 | yes |
| whole | whole | −376.5985 | −355.7151 | −0.107 | N–H 1.01, N–H 1.01, N–H 1.01 | H–I 3.35, N–I 3.89 | 3.27 | 0.17 | yes |

For the most strongly bound try, NH₃, E = −377.9834 − (−355.7151) − (−20.7768) = −1.492 eV. The whole search took 7 minutes on a machine with 60 CPU cores.

## Result

| Molecule | PET-MAD (eV) | Closest contacts (Å) |
| --- | --- | --- |
| NH₃ | −1.49 | N–Lu 2.39, H–F 2.78 |
| H₂O | −1.39 | O–Lu 2.27, H–I 2.83 |
| CO | −1.34 | C–Cr 1.86, O–Cr 3.01 |
| CO₂ | −0.81 | O–Lu 2.39, C–Lu 3.48 |
| H₂O, split | −0.05 | H–F 0.97, O–Lu 1.93 |

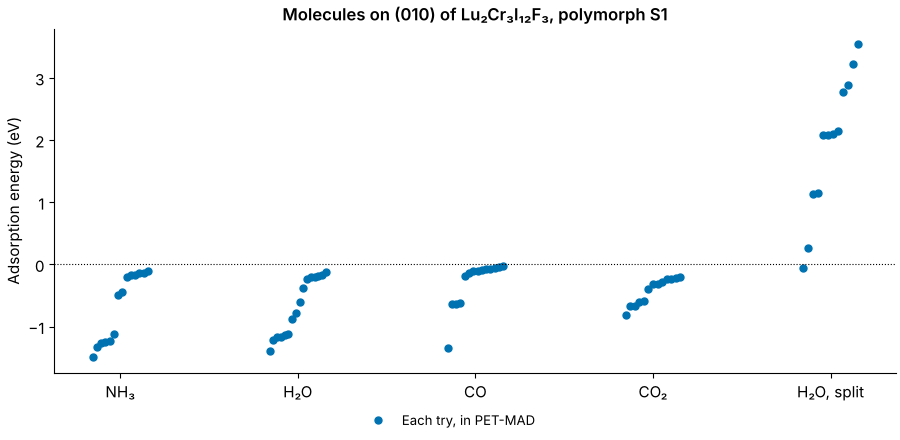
The adsorption energy at the end of each try that counts. Below zero the molecule is bound.

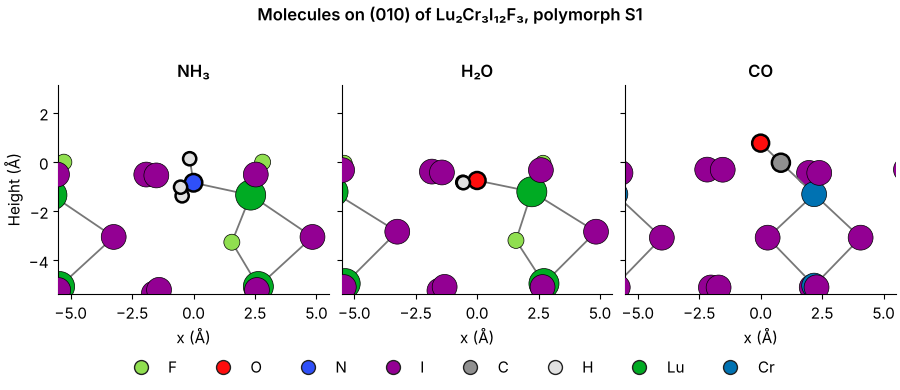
The geometries of the most strongly bound molecules in PET-MAD, seen along y, with a slice of the slab 7.2 Å deep. The molecule's atoms have heavy outlines and are drawn in front, and heights are from the face's outermost atom, which can lie outside the slice.

## Limits

These are static energies at 0 K for one molecule in each cell, with no zero-point energy or entropy. No barrier to splitting was calculated, and a search from random starts can miss the lowest site. Molecules with a spin, such as O₂, were left out, as PET-MAD has none. CO₂ was only started straight, and its lowest try stayed nearly so. Bent and bonded to the face, it might bind far more strongly. A try of CO₂ that ended 4.8 Å from the slab still has −0.31 eV, so PET-MAD probably overbinds this molecule by about that much. Under H₂O, split, an atom of the face moves 3.4 Å. No try has a value in DFT, so these have no error bar.
